# Isotope shifts of the vibrations: K6CaPbSe4O12F2, polymorph F1

The nominal charges in K6CaPbSe4O12F2 are K +1, Ca +2, Pb +2, Se +4, O -2 and F -1.

The state of this polymorph that was run is F1-1.

The modes are from r²SCAN+rVV10, in our DFT code.

Changing an isotope changes the masses and leaves the force constants alone, so the shifts show which atoms each line belongs to. The dynamical matrix was built again from the force constants that were calculated for the vibrations at Γ, with each of the elements below in turn given another mass, and modes were paired by the overlap of their eigenvectors. A star marks a pair whose squared overlap is under 0.7, where the new mass mixes neighbouring modes and the shift means little. The masses are physical constants.

| Element | Usual mass (amu) | Substituted mass (amu) |
| --- | --- | --- |
| O | 15.999 | 17.999 |
| K | 39.098 | 40.962 |
| Ca | 40.078 | 43.955 |
| Se | 78.971 | 81.917 |

| cm⁻¹ | Symmetry | O's share (%), and shift with ¹⁸O (cm⁻¹) | K's share (%), and shift with ⁴¹K (cm⁻¹) | Ca's share (%), and shift with ⁴⁴Ca (cm⁻¹) | Se's share (%), and shift with ⁸²Se (cm⁻¹) |
| --- | --- | --- | --- | --- | --- |
| 12.3 | A | 44, -0.33 | 27, -0.08 | 3, -0.02 | 22, -0.05 |
| 23.7 | A | 44, -0.62 | 22, -0.12 | 0, 0.00 | 23, -0.10 |
| 45.8 | A | 18, -0.52 | 16, -0.17 | 0, 0.00 | 21, -0.18 |
| 49.5 | A | 31, -0.98 | 36, -0.52 | 5, -0.12 | 20, -0.19 |
| 49.9 | A | 23, -0.68 | 37, -0.34 | 2, -0.05 | 16, -0.15 |
| 50.8 | A | 31, -0.97 | 14, -0.18 | 0, 0.00 | 8, -0.08 |
| 54.1 | A | 24, -0.81 | 9, -0.12 | 0, 0.00 | 17, -0.18 |
| 56.0 | A | 52, -1.77 | 25, -0.34 | 3, -0.07 | 8, -0.08 |
| 57.6 | A | 19, -0.68 | 31, -0.41 | 2, -0.05 | 16, -0.17 |
| 61.0 | A | 24, -0.86 | 18, -0.26 | 0, 0.00 | 15, -0.17 |
| 62.4 | A | 20, -0.78 | 38, -0.56 | 2, -0.06 | 7, -0.09 |
| 67.0 | A | 27, -1.10 | 51, -0.81 | 2, -0.08 | 12, -0.15 |
| 68.0 | A | 27, -1.15 | 26, -0.43 | 0, 0.00 | 37, -0.46 |
| 72.1 | A | 47, -2.10 | 19, -0.38 | 0, 0.00 | 22, -0.30 |
| 72.9 | A | 27, -1.24 | 56, -0.90 | 2, -0.06 | 10, -0.14 |
| 76.0 | A | 34, -1.68 | 36, -0.70 | 0, 0.00 | 25, -0.35 |
| 76.7 | A | 23, -1.19 | 26, -0.55 | 2, -0.07 | 24, -0.35 |
| 77.6 | A | 29, -1.33 | 38, -0.66 | 5, -0.18 | 17, -0.25 |
| 78.5 | A | 26, -1.24 | 53, -0.96 | 0, -0.01 | 19, -0.29 |
| 80.4 | A | 19, -0.66* | 51, -0.95 | 2, -0.08 | 20, -0.31 |
| 80.7 | A | 30, -1.79* | 34, -0.62 | 1, -0.05 | 28, -0.40 |
| 81.5 | A | 30, -1.49 | 29, -0.57 | 0, 0.00 | 28, -0.42 |
| 84.9 | A | 29, -1.46 | 27, -0.52 | 0, 0.00 | 36, -0.56 |
| 86.7 | A | 24, -1.41 | 44, -0.94 | 1, -0.03 | 24, -0.38 |
| 88.7 | A | 24, -1.19* | 49, -0.96 | 2, -0.08 | 22, -0.36 |
| 89.4 | A | 31, -1.79* | 29, -0.62 | 0, 0.00 | 36, -0.59 |
| 91.5 | A | 37, -2.02 | 29, -0.62 | 0, 0.00 | 31, -0.54 |
| 94.7 | A | 15, -0.88 | 58, -1.27 | 0, 0.00 | 23, -0.40 |
| 95.1 | A | 28, -1.85* | 34, -0.84 | 7, -0.33 | 27, -0.47 |
| 95.7 | A | 42, -2.51 | 40, -0.90 | 0, 0.02* | 14, -0.18 |
| 95.8 | A | 28, -1.46 | 37, -0.75 | 4, -0.21* | 28, -0.56 |
| 97.7 | A | 30, -1.89 | 38, -0.95 | 1, -0.06 | 27, -0.49 |
| 98.2 | A | 29, -1.80 | 43, -1.00 | 2, -0.07 | 21, -0.40 |
| 98.9 | A | 34, -1.85 | 31, -0.60 | 4, -0.16 | 21, -0.34 |
| 101.2 | A | 50, -2.91 | 19, -0.45 | 0, 0.00 | 22, -0.40 |
| 102.8 | A | 33, -2.06 | 33, -0.82 | 1, -0.06 | 17, -0.32 |
| 105.3 | A | 36, -2.72 | 42, -1.11 | 2, -0.12 | 14, -0.28 |
| 106.9 | A | 33, -1.66 | 38, -0.89 | 3, -0.16 | 20, -0.38 |
| 108.0 | A | 37, -2.44 | 32, -0.86 | 0, 0.00 | 21, -0.42 |
| 108.8 | A | 20, -1.32 | 53, -1.32 | 0, -0.02 | 21, -0.41 |
| 111.8 | A | 30, -2.08 | 58, -1.51 | 2, -0.14 | 5, -0.11 |
| 112.5 | A | 30, -2.03 | 38, -1.04 | 0, 0.00 | 26, -0.54 |
| 114.2 | A | 40, -2.86 | 34, -0.93 | 0, 0.00 | 8, -0.17 |
| 114.3 | A | 15, -0.98 | 56, -1.47 | 6, -0.33 | 19, -0.39 |
| 116.4 | A | 31, -2.26 | 33, -0.99 | 2, -0.11 | 23, -0.49 |
| 118.3 | A | 25, -1.50 | 41, -1.05 | 5, -0.29 | 20, -0.44 |
| 120.7 | A | 33, -2.89* | 40, -1.66* | 0, -0.01 | 20, -0.60 |
| 121.1 | A | 26, -1.45* | 43, -0.69* | 0, 0.00 | 25, -0.42 |
| 122.6 | A | 27, -2.05 | 46, -1.30 | 4, -0.22 | 18, -0.43 |
| 123.3 | A | 18, -1.39 | 51, -1.39 | 1, -0.08 | 27, -0.57 |
| 124.8 | A | 43, -3.29 | 31, -0.96 | 0, 0.00 | 19, -0.44 |
| 128.1 | A | 31, -1.88* | 42, -1.24 | 0, 0.00 | 17, -0.41 |
| 128.7 | A | 52, -4.22 | 31, -0.95* | 3, -0.19 | 10, -0.22 |
| 129.3 | A | 42, -4.18* | 33, -0.66* | 0, 0.00 | 14, -0.33 |
| 129.7 | A | 25, -1.36 | 60, -2.10* | 0, -0.01 | 10, -0.22 |
| 130.1 | A | 30, -2.12 | 50, -1.36 | 2, -0.15 | 10, -0.23 |
| 132.0 | A | 18, -1.51 | 55, -1.65 | 4, -0.25 | 6, -0.15 |
| 135.4 | A | 28, -2.05* | 51, -1.58 | 0, -0.01 | 15, -0.37 |
| 136.1 | A | 40, -3.16* | 28, -1.02 | 3, -0.22 | 14, -0.33 |
| 137.5 | A | 9, -0.65 | 51, -1.51 | 2, -0.17 | 7, -0.16 |
| 138.4 | A | 32, -2.52 | 46, -1.46 | 0, 0.00 | 10, -0.26 |
| 141.6 | A | 13, -1.32 | 60, -2.03 | 4, -0.28 | 8, -0.21 |
| 143.5 | A | 32, -2.71 | 41, -1.24 | 1, -0.08 | 21, -0.56 |
| 143.7 | A | 20, -1.59 | 61, -2.12 | 0, -0.01 | 10, -0.25 |
| 144.8 | A | 22, -1.83 | 53, -1.67 | 2, -0.15 | 8, -0.20 |
| 146.6 | A | 22, -2.26* | 53, -1.86 | 0, -0.03 | 17, -0.47 |
| 147.5 | A | 23, -2.64* | 59, -2.06 | 0, -0.08* | 12, -0.33 |
| 147.9 | A | 34, -2.58 | 43, -1.44 | 6, -0.38* | 5, -0.14 |
| 150.8 | A | 41, -3.38* | 38, -1.38 | 0, -0.03 | 15, -0.40 |
| 151.7 | A | 28, -2.24* | 51, -1.74 | 3, -0.23 | 10, -0.25 |
| 152.5 | A | 45, -2.81* | 36, -1.05 | 0, 0.00 | 9, -0.26 |
| 155.6 | A | 46, -3.77 | 30, -1.03 | 5, -0.38 | 5, -0.13 |
| 159.3 | A | 32, -3.12 | 25, -0.79 | 0, -0.01 | 13, -0.40 |
| 159.7 | A | 31, -3.04 | 44, -1.71 | 1, -0.08 | 8, -0.24 |
| 163.0 | A | 38, -4.15 | 12, -0.46 | 0, 0.00 | 32, -0.92 |
| 163.3 | A | 36, -3.75 | 31, -1.19 | 0, -0.02 | 13, -0.38 |
| 164.6 | A | 39, -3.40 | 15, -0.55 | 0, 0.00 | 24, -0.73 |
| 166.4 | A | 38, -2.90 | 33, -1.26 | 1, -0.07 | 12, -0.36 |
| 168.9 | A | 24, -2.42 | 18, -0.67 | 3, -0.25 | 7, -0.20 |
| 171.1 | A | 52, -5.25 | 13, -0.58 | 0, 0.00 | 11, -0.34 |
| 174.2 | A | 39, -4.04 | 24, -1.05 | 0, 0.00 | 24, -0.78 |
| 175.4 | A | 40, -3.98 | 38, -1.45 | 1, -0.07 | 8, -0.24 |
| 178.3 | A | 41, -4.48* | 11, -0.67 | 0, 0.00 | 26, -0.82 |
| 179.3 | A | 42, -3.70 | 17, -0.52 | 0, 0.00 | 14, -0.42 |
| 179.8 | A | 43, -4.57 | 27, -1.13 | 0, -0.03 | 10, -0.33 |
| 185.0 | A | 26, -2.68 | 57, -2.24 | 0, 0.00 | 10, -0.33 |
| 190.0 | A | 20, -1.73 | 38, -1.54 | 0, 0.00 | 6, -0.21 |
| 192.1 | A | 22, -2.55 | 33, -1.38 | 1, -0.08 | 9, -0.30 |
| 198.9 | A | 20, -0.28* | 14, -0.61 | 0, 0.00 | 6, -0.20 |
| 202.6 | A | 54, -8.05* | 27, -1.26 | 0, -0.03 | 6, -0.22 |
| 206.0 | A | 22, -2.97 | 16, -0.77 | 27, -2.85 | 4, -0.16 |
| 208.9 | A | 42, -4.69 | 16, -0.77 | 3, -0.26 | 8, -0.31 |
| 216.6 | A | 33, -3.59 | 30, -1.54 | 13, -1.11 | 6, -0.22 |
| 219.9 | A | 53, -6.71 | 20, -1.11 | 0, 0.00 | 6, -0.23 |
| 232.8 | A | 38, -4.82* | 32, -1.63 | 10, -1.40 | 12, -0.50 |
| 233.6 | A | 46, -5.14* | 41, -2.01 | 1, -0.03 | 9, -0.38 |
| 246.6 | A | 5, -0.74 | 45, -2.57 | 37, -4.41 | 2, -0.08 |
| 255.7 | A | 20, -3.01 | 8, -0.42 | 68, -7.60 | 2, -0.11 |
| 267.0 | A | 17, -2.81 | 3, -0.15 | 71, -8.53 | 5, -0.26 |
| 267.8 | A | 19, -3.07 | 4, -0.22 | 69, -8.34 | 5, -0.27 |
| 275.2 | A | 21, -3.30 | 6, -0.34 | 62, -7.57 | 5, -0.24 |
| 339.3 | A | 6, -2.46 | 3, -0.26 | 0, 0.00 | 2, -0.10 |
| 341.1 | A | 88, -17.18 | 1, -0.05 | 0, 0.00 | 11, -0.67 |
| 343.6 | A | 85, -16.87 | 1, -0.04 | 1, -0.18 | 11, -0.68 |
| 352.9 | A | 78, -17.38 | 1, -0.07 | 0, 0.00 | 11, -0.68 |
| 354.3 | A | 69, -15.18* | 1, -0.09 | 0, 0.00 | 11, -0.70 |
| 355.2 | A | 86, -17.40 | 1, -0.04 | 1, -0.13 | 12, -0.80 |
| 357.0 | A | 82, -17.03 | 0, -0.03 | 3, -0.70 | 12, -0.77 |
| 360.0 | A | 82, -17.26* | 1, -0.06 | 1, 0.04 | 10, -0.66 |
| 360.1 | A | 80, -17.16* | 1, -0.05 | 4, -1.43* | 10, -0.66 |
| 363.3 | A | 77, -17.47 | 1, -0.06 | 0, 0.00 | 10, -0.63 |
| 365.1 | A | 67, -15.81* | 1, -0.07 | 6, 0.20* | 9, -0.66 |
| 365.6 | A | 62, -15.14* | 1, -0.08 | 8, -2.55* | 8, -0.45 |
| 367.2 | A | 84, -17.46* | 0, -0.03 | 4, -0.62 | 11, -0.72 |
| 371.0 | A | 71, -16.56* | 1, -0.08 | 1, 0.02 | 9, -0.61 |
| 371.9 | A | 51, -7.21* | 1, -0.09 | 19, -2.39 | 6, -0.42 |
| 372.9 | A | 78, -17.19 | 1, -0.06 | 5, -0.78 | 11, -0.68 |
| 376.3 | A | 74, -8.73* | 2, -0.13 | 0, 0.00 | 6, -0.40 |
| 383.8 | A | 88, -19.52 | 0, -0.02 | 0, 0.00 | 10, -0.69 |
| 386.5 | A | 74, -13.88* | 1, -0.05 | 9, -1.51 | 11, -0.76 |
| 396.2 | A | 12, -2.00 | 1, -0.10 | 34, -5.60 | 1, -0.09 |
| 414.0 | A | 72, -16.81 | 1, -0.06 | 1, -0.09 | 27, -1.99 |
| 421.8 | A | 76, -18.19 | 0, -0.02 | 0, 0.00 | 24, -1.80 |
| 441.0 | A | 75, -18.71 | 0, -0.03 | 1, -0.23 | 23, -1.87 |
| 445.4 | A | 78, -19.71 | 0, -0.02 | 0, -0.01 | 22, -1.76 |
| 445.9 | A | 76, -19.30 | 0, -0.04 | 1, -0.14 | 22, -1.74 |
| 449.6 | A | 78, -20.09 | 0, -0.03 | 0, 0.00 | 20, -1.64 |
| 453.1 | A | 79, -20.40 | 0, -0.03 | 0, 0.00 | 20, -1.62 |
| 456.4 | A | 77, -19.85 | 0, -0.05 | 2, -0.37 | 18, -1.52 |
| 675.3 | A | 82, -31.50 | 0, -0.01 | 0, -0.02 | 18, -2.13 |
| 679.4 | A | 82, -31.73 | 0, -0.01 | 0, 0.00 | 18, -2.15 |
| 710.1 | A | 81, -32.71 | 0, -0.01 | 0, 0.00 | 19, -2.39 |
| 718.2 | A | 81, -33.13 | 0, -0.01 | 0, 0.00 | 19, -2.40 |
| 726.1 | A | 82, -33.63 | 0, -0.01 | 0, 0.00 | 18, -2.40 |
| 728.5 | A | 82, -33.75 | 0, -0.01 | 0, -0.01 | 18, -2.40 |
| 744.5 | A | 82, -34.60 | 0, -0.01 | 0, -0.01 | 18, -2.42 |
| 755.4 | A | 83, -35.64 | 0, -0.01 | 0, 0.00 | 17, -2.30 |
| 757.2 | A | 82, -35.16 | 0, -0.01 | 0, 0.00 | 18, -2.47 |
| 762.9 | A | 83, -36.18 | 0, 0.00 | 0, 0.00 | 16, -2.26 |
| 763.9 | A | 82, -35.66 | 0, -0.01 | 0, -0.01 | 18, -2.44 |
| 765.9 | A | 81, -35.35 | 0, -0.01 | 0, 0.00 | 19, -2.57 |
| 772.4 | A | 82, -36.18 | 0, -0.01 | 0, -0.01 | 17, -2.42 |
| 795.5 | A | 84, -38.07 | 0, -0.01 | 0, 0.00 | 16, -2.23 |
| 801.3 | A | 84, -38.17 | 0, -0.02 | 0, -0.06 | 16, -2.31 |
| 805.9 | A | 83, -37.84 | 0, -0.03 | 0, 0.00 | 17, -2.44 |
| 819.1 | A | 90, -41.78 | 0, 0.00 | 0, -0.06 | 10, -1.49 |
| 824.1 | A | 89, -41.57 | 0, -0.01 | 0, -0.04 | 11, -1.64 |
| 827.8 | A | 89, -41.98 | 0, -0.01 | 0, 0.00 | 11, -1.60 |
| 829.3 | A | 89, -42.05 | 0, -0.01 | 0, -0.10 | 10, -1.54 |
| 832.1 | A | 89, -42.29 | 0, -0.01 | 0, 0.00 | 11, -1.57 |
| 839.9 | A | 89, -42.54 | 0, -0.01 | 0, 0.00 | 11, -1.63 |
| 842.4 | A | 88, -42.16 | 0, -0.01 | 0, -0.03 | 12, -1.78 |
| 847.2 | A | 88, -42.46 | 0, -0.01 | 0, 0.00 | 12, -1.79 |

For a small change of mass, or a mode that the element dominates, and unless the mode mixes with a near one of its own symmetry, a shift is close to ω[√(1 − s(1 − m/m′)) − 1], where m and m′ are the two masses and s is the element's share of the kinetic energy. That is exact for a diatomic molecule, and for any mode to first order in the change of mass. For the mode at 840 cm⁻¹ (A) with ¹⁸O that is 839.9 × [√(1 − 0.890 × 0.1111) − 1] = -42.62 cm⁻¹, against -42.54 from the whole matrix. The shifts are harmonic, and leave out the change of volume and the disorder of a mixture of isotopes.

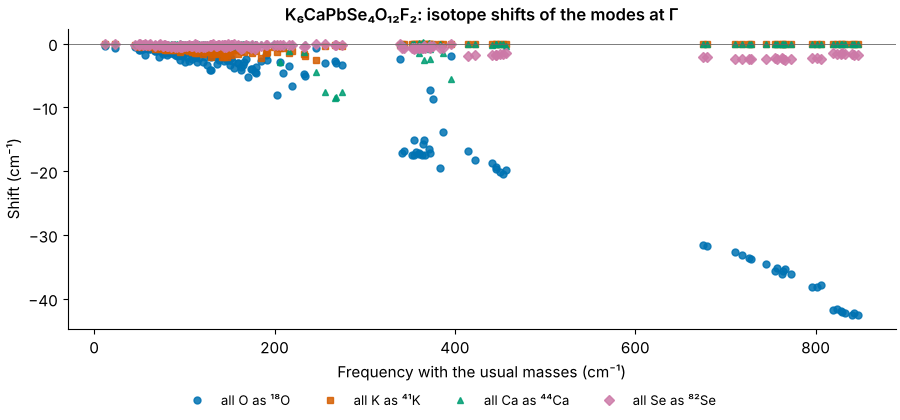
How far each real mode at Γ of polymorph F1 of K6CaPbSe4O12F2 moves when all atoms of one element are given another isotope's mass.
